# The statistical mechanics of NaTi3Al3Br4Cl18

The nominal charges in NaTi3Al3Br4Cl18 are Na +1, Ti +4, Al +3, Br -1 and Cl -1. This works out the orderings within each of its polymorphs, which polymorph is lowest at each temperature, and whether it would split into other compounds. These energies come from a learned interatomic potential, not from DFT, and are for static structures at zero pressure. Heights are in meV per atom above the lowest state that the search found. A structure is given by its space group, its conventional cell in Å and degrees, and one atom of each site, with its Wyckoff position and fractional coordinates. Wave vectors and meshes refer to the primitive cell that was calculated, which isn't always the one printed. An atom's neighbours are those within 1.2 times the distance of its nearest, with each distance scaled by the two atoms' covalent radii, and any within the sum of those radii.

## Exchanges

The energy in eV to exchange two atoms and relax, from the cheapest to the dearest exchange tried:
In S2, in a cell of 58 atoms: Na with Al, 0.66 to 3.11; Na with Ti, 3.27 to 7.01; Al with Ti, 0.60 to 2.20; Cl with Br, 0.01 to 0.16.
In S181, in a cell of 58 atoms: Na with Al, 0.60 to 6.69; Na with Ti, 2.90 to 7.64; Al with Ti, 0.72 to 2.34; Cl with Br, -0.01 to 0.14.
In S336, in a cell of 58 atoms: Na with Al, 0.73 to 3.41; Na with Ti, 3.17 to 6.15; Al with Ti, 0.59 to 2.11; Cl with Br, 0.03 to 0.13.

## Framework F1

Framework F1 was taken from state S2. In its cell of 58 atoms, Cl and Br share sites, which gives 177232627 arrangements. With the shared sites taken as alike it has space group P1, and 2 symmetry operations map the cell on itself. 4876 distinct ones were relaxed. A lattice cluster expansion proposed most of them, by importance sampling, but every energy is the potential's own.

At 900 K, kT = 0.07756 eV. For F1, the 10 largest terms g exp(−ΔE/kT), with ΔE in eV for the cell of 58 atoms above its lowest ordering, and g the number of arrangements that an ordering stands for:
2.678e+04 × exp(−0.2130/0.07756) = 1719
3.159e+04 × exp(−0.2265/0.07756) = 1703
3.687e+04 × exp(−0.2388/0.07756) = 1696
3.876e+04 × exp(−0.2431/0.07756) = 1686
2.719e+04 × exp(−0.2159/0.07756) = 1681
1.307e+04 × exp(−0.1595/0.07756) = 1671
3.061e+04 × exp(−0.2259/0.07756) = 1664
3.289e+04 × exp(−0.2316/0.07756) = 1660
1.726e+04 × exp(−0.1818/0.07756) = 1655
2.494e+04 × exp(−0.2109/0.07756) = 1644
The other 4866 orderings add 1.658e+06.
Z = 1.675e+06, so F = −kT ln Z = -1.1115 eV for the cell, or -19.16 meV/atom. The mean ΔE is 0.2536 eV, so S = ln Z + ⟨ΔE⟩/kT = 14.331 + 3.269 = 17.601 k for the cell, against ln 177232627 = 18.993 k for a random arrangement.

The lowest ordering of F1:
P1; a 9.289, b 13.021, c 14.477, α 96.0, β 94.8, γ 92.1
Na 0.597 0.865 0.007
Na 0.600 0.364 0.009
Ti 0.116 0.469 0.502
Ti 0.625 0.239 0.635
Ti 0.527 0.763 0.287
Ti 0.116 0.968 0.503
Ti 0.623 0.738 0.633
Ti 0.539 0.273 0.289
Al 0.931 0.804 0.104
Al 0.006 0.421 0.883
Al 0.358 0.086 0.898
Al 0.934 0.297 0.101
Al 0.006 0.920 0.883
Al 0.358 0.585 0.895
Br 0.024 0.537 0.368
Br 0.026 0.300 0.496
Br 0.652 0.901 0.372
Br 0.043 0.066 0.632
Br 0.026 0.035 0.369
Br 0.025 0.800 0.498
Br 0.363 0.201 0.368
Br 0.042 0.566 0.631
Cl 0.785 0.448 0.889
Cl 0.410 0.488 0.780
Cl 0.690 0.146 0.513
Cl 0.396 0.246 0.892
Cl 0.100 0.862 0.013
Cl 0.426 0.814 0.157
Cl 0.434 0.538 0.025
Cl 0.790 0.702 0.011
Cl 0.676 0.644 0.252
Cl 0.391 0.233 0.634
Cl 0.350 0.472 0.508
Cl 0.055 0.739 0.207
Cl 0.719 0.176 0.758
Cl 0.701 0.397 0.633
Cl 0.360 0.705 0.365
Cl 0.067 0.327 0.770
Cl 0.816 0.936 0.145
Cl 0.111 0.079 0.897
Cl 0.785 0.945 0.886
Cl 0.412 0.989 0.784
Cl 0.685 0.646 0.510
Cl 0.396 0.746 0.889
Cl 0.101 0.364 0.013
Cl 0.432 0.325 0.162
Cl 0.432 0.039 0.029
Cl 0.650 0.401 0.376
Cl 0.792 0.200 0.006
Cl 0.692 0.157 0.252
Cl 0.390 0.733 0.633
Cl 0.350 0.970 0.510
Cl 0.064 0.226 0.197
Cl 0.719 0.675 0.756
Cl 0.701 0.896 0.632
Cl 0.070 0.827 0.770
Cl 0.820 0.426 0.151
Cl 0.111 0.579 0.895
Na has 6 Cl at 2.74–2.91 Å; Ti has 4 Br/Cl at 2.16–2.32 Å; Al has 4 Cl at 2.07–2.29 Å.
Volume 29.89 Å³/atom. Energy 0.0 meV/atom.

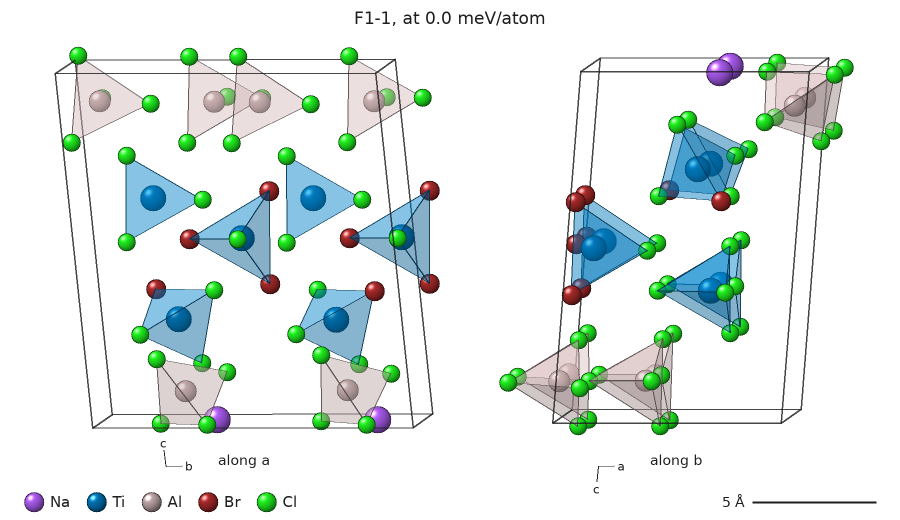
F1-1, at 0.0 meV/atom, seen along a (left) and along b (right), with its conventional cell outlined. Polyhedra are drawn round Ti and Al, and the bonds of Na are left out.

The special quasirandom structure of F1, relaxed:
P1; a 9.355, b 12.950, c 14.562, α 95.8, β 94.1, γ 92.5
Na 0.599 0.852 0.016
Na 0.600 0.368 0.006
Ti 0.114 0.470 0.502
Ti 0.632 0.239 0.630
Ti 0.526 0.765 0.300
Ti 0.115 0.970 0.503
Ti 0.629 0.738 0.628
Ti 0.525 0.261 0.294
Al 0.931 0.794 0.105
Al 0.007 0.418 0.881
Al 0.356 0.089 0.891
Al 0.928 0.305 0.105
Al 0.008 0.920 0.883
Al 0.354 0.588 0.894
Br 0.411 0.487 0.770
Br 0.410 0.828 0.171
Br 0.773 0.949 0.886
Br 0.416 0.325 0.163
Br 0.436 0.041 0.031
Br 0.665 0.394 0.377
Br 0.733 0.670 0.756
Br 0.711 0.908 0.627
Cl 0.787 0.443 0.885
Cl 0.026 0.534 0.380
Cl 0.698 0.147 0.509
Cl 0.033 0.310 0.501
Cl 0.397 0.251 0.887
Cl 0.096 0.861 0.014
Cl 0.429 0.540 0.023
Cl 0.654 0.892 0.378
Cl 0.791 0.694 0.011
Cl 0.662 0.643 0.251
Cl 0.400 0.233 0.628
Cl 0.346 0.473 0.503
Cl 0.053 0.723 0.203
Cl 0.722 0.177 0.753
Cl 0.711 0.399 0.629
Cl 0.359 0.706 0.378
Cl 0.058 0.065 0.626
Cl 0.069 0.326 0.768
Cl 0.818 0.924 0.153
Cl 0.111 0.080 0.895
Cl 0.020 0.033 0.382
Cl 0.407 0.994 0.776
Cl 0.693 0.647 0.505
Cl 0.036 0.811 0.504
Cl 0.395 0.750 0.892
Cl 0.097 0.360 0.011
Cl 0.786 0.204 0.014
Cl 0.659 0.136 0.252
Cl 0.397 0.733 0.632
Cl 0.346 0.975 0.500
Cl 0.046 0.239 0.208
Cl 0.355 0.207 0.374
Cl 0.052 0.563 0.624
Cl 0.076 0.828 0.772
Cl 0.821 0.441 0.144
Cl 0.109 0.579 0.895
Na has 6 Br/Cl at 2.73–3.04 Å; Ti has 4 Br/Cl at 2.16–2.34 Å; Al has 4 Br/Cl at 2.07–2.30 Å.
Volume 30.14 Å³/atom. Energy +8.8 meV/atom.

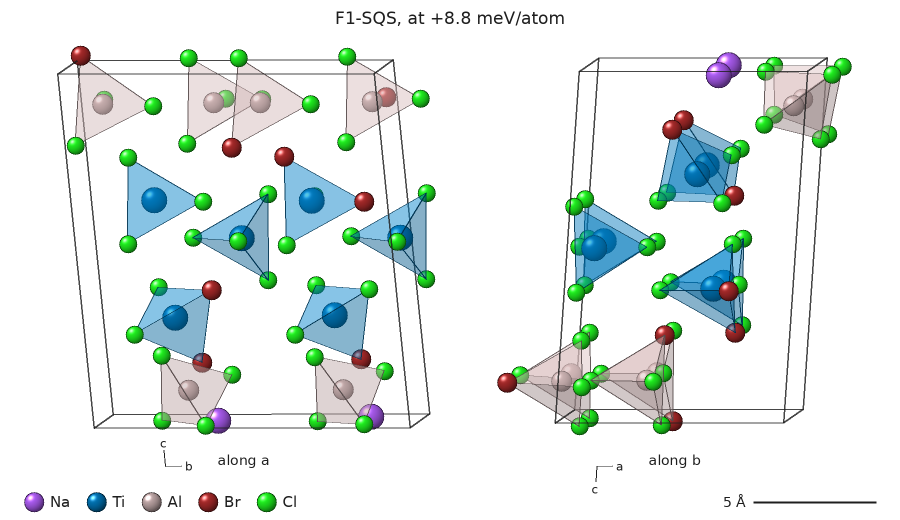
F1-SQS, at +8.8 meV/atom, seen along a (left) and along b (right), with its conventional cell outlined. Polyhedra are drawn round Ti and Al, and the bonds of Na are left out.

## Framework F2

Framework F2 was taken from state S181. In its cell of 58 atoms, Cl and Br share sites, which gives 177232627 arrangements. With the shared sites taken as alike it has space group P1, and 1 symmetry operations map the cell on itself. 2253 distinct ones were relaxed. A lattice cluster expansion proposed most of them, by importance sampling, but every energy is the potential's own.

At 900 K, kT = 0.07756 eV. For F2, the 10 largest terms g exp(−ΔE/kT), with ΔE in eV for the cell of 58 atoms above its lowest ordering, and g the number of arrangements that an ordering stands for:
1.067e+05 × exp(−0.2517/0.07756) = 4157
6.364e+04 × exp(−0.2146/0.07756) = 3999
6.21e+04 × exp(−0.2131/0.07756) = 3979
3.029e+04 × exp(−0.1576/0.07756) = 3967
5.355e+04 × exp(−0.2030/0.07756) = 3909
5.766e+04 × exp(−0.2091/0.07756) = 3888
1.036e+05 × exp(−0.2554/0.07756) = 3845
8.315e+04 × exp(−0.2384/0.07756) = 3843
4.604e+04 × exp(−0.1936/0.07756) = 3793
9.763e+04 × exp(−0.2523/0.07756) = 3774
The other 2243 orderings add 1.588e+06.
Z = 1.627e+06, so F = −kT ln Z = -1.1092 eV for the cell, or -19.12 meV/atom. The mean ΔE is 0.2545 eV, so S = ln Z + ⟨ΔE⟩/kT = 14.302 + 3.281 = 17.584 k for the cell, against ln 177232627 = 18.993 k for a random arrangement.

The lowest ordering of F2:
P1; a 6.475, b 16.524, c 17.946, α 64.8, β 86.7, γ 85.0
Na 0.269 0.315 0.703
Na 0.302 0.804 0.201
Ti 0.064 0.311 0.191
Ti 0.522 0.637 0.003
Ti 0.475 0.418 0.870
Ti 0.027 0.817 0.702
Ti 0.516 0.129 0.505
Ti 0.338 0.869 0.421
Al 0.442 0.523 0.574
Al 0.177 0.444 0.436
Al 0.853 0.624 0.266
Al 0.365 0.025 0.088
Al 0.142 0.952 0.938
Al 0.817 0.132 0.767
Br 0.923 0.197 0.171
Br 0.399 0.264 0.235
Br 0.202 0.522 0.856
Br 0.615 0.371 0.997
Br 0.869 0.338 0.291
Br 0.367 0.772 0.740
Br 0.206 0.015 0.354
Br 0.070 0.776 0.473
Cl 0.095 0.841 0.051
Cl 0.035 0.592 0.182
Cl 0.706 0.613 0.909
Cl 0.531 0.645 0.245
Cl 0.247 0.066 0.958
Cl 0.363 0.300 0.861
Cl 0.921 0.235 0.794
Cl 0.612 0.398 0.604
Cl 0.710 0.477 0.774
Cl 0.539 0.518 0.118
Cl 0.063 0.432 0.077
Cl 0.476 0.141 0.083
Cl 0.644 0.748 0.018
Cl 0.202 0.672 0.966
Cl 0.357 0.418 0.349
Cl 0.182 0.503 0.656
Cl 0.859 0.501 0.390
Cl 0.121 0.338 0.551
Cl 0.891 0.707 0.689
Cl 0.006 0.101 0.684
Cl 0.696 0.093 0.417
Cl 0.495 0.152 0.745
Cl 0.299 0.559 0.449
Cl 0.516 0.832 0.331
Cl 0.967 0.724 0.293
Cl 0.591 0.918 0.103
Cl 0.511 0.016 0.624
Cl 0.023 0.933 0.584
Cl 0.617 0.632 0.549
Cl 0.655 0.239 0.514
Cl 0.200 0.169 0.463
Cl 0.540 0.861 0.516
Cl 0.854 0.848 0.794
Cl 0.332 0.929 0.852
Cl 0.107 0.975 0.167
Cl 0.825 0.007 0.891
Na has 6 Cl at 2.72–3.00 Å; Ti has 4 Br/Cl at 2.16–2.32 Å; Al has 4 Cl at 2.07–2.30 Å.
Volume 29.84 Å³/atom. Energy +0.2 meV/atom.

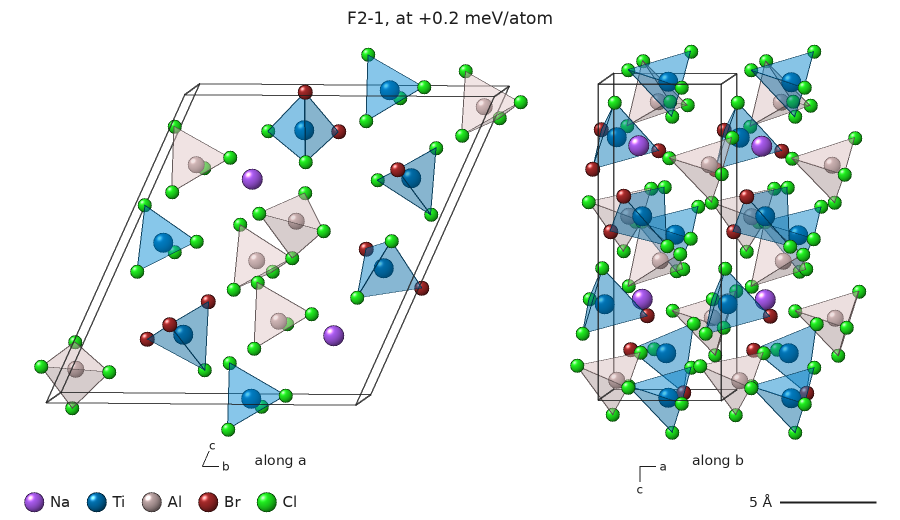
F2-1, at +0.2 meV/atom, seen along a (left) and along b (right), with its conventional cell outlined. Polyhedra are drawn round Ti and Al, and the bonds of Na are left out.

The special quasirandom structure of F2, relaxed:
P1; a 6.475, b 16.530, c 17.960, α 65.2, β 87.9, γ 85.4
Na 0.271 0.315 0.699
Na 0.293 0.806 0.201
Ti 0.052 0.302 0.200
Ti 0.524 0.637 0.003
Ti 0.483 0.416 0.875
Ti 0.033 0.814 0.708
Ti 0.509 0.135 0.499
Ti 0.329 0.863 0.426
Al 0.449 0.524 0.569
Al 0.181 0.444 0.430
Al 0.853 0.628 0.264
Al 0.366 0.031 0.089
Al 0.152 0.955 0.937
Al 0.821 0.136 0.767
Br 0.213 0.521 0.858
Br 0.060 0.428 0.077
Br 0.166 0.509 0.651
Br 0.882 0.700 0.692
Br 0.189 0.007 0.357
Br 0.617 0.920 0.107
Br 0.510 0.017 0.627
Br 0.024 0.936 0.582
Cl 0.107 0.843 0.047
Cl 0.907 0.199 0.181
Cl 0.036 0.600 0.180
Cl 0.703 0.610 0.910
Cl 0.367 0.257 0.241
Cl 0.531 0.649 0.241
Cl 0.254 0.069 0.958
Cl 0.370 0.300 0.862
Cl 0.929 0.238 0.795
Cl 0.618 0.398 0.605
Cl 0.718 0.472 0.782
Cl 0.541 0.519 0.118
Cl 0.463 0.150 0.084
Cl 0.650 0.747 0.017
Cl 0.203 0.672 0.965
Cl 0.610 0.371 0.996
Cl 0.869 0.335 0.288
Cl 0.352 0.418 0.342
Cl 0.862 0.502 0.385
Cl 0.127 0.339 0.544
Cl 0.005 0.107 0.683
Cl 0.683 0.094 0.412
Cl 0.354 0.773 0.745
Cl 0.498 0.155 0.746
Cl 0.314 0.557 0.443
Cl 0.499 0.824 0.336
Cl 0.967 0.726 0.296
Cl 0.084 0.773 0.478
Cl 0.627 0.632 0.545
Cl 0.654 0.244 0.507
Cl 0.190 0.172 0.459
Cl 0.541 0.859 0.517
Cl 0.857 0.847 0.798
Cl 0.339 0.933 0.850
Cl 0.109 0.979 0.165
Cl 0.834 0.010 0.888
Na has 6 Br/Cl at 2.72–2.97 Å; Ti has 4 Br/Cl at 2.16–2.31 Å; Al has 4 Br/Cl at 2.07–2.30 Å.
Volume 29.98 Å³/atom. Energy +4.8 meV/atom.

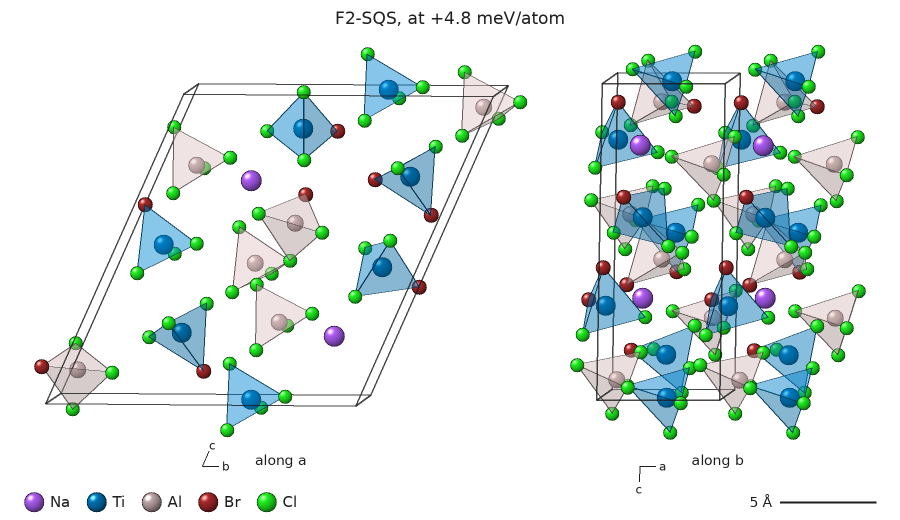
F2-SQS, at +4.8 meV/atom, seen along a (left) and along b (right), with its conventional cell outlined. Polyhedra are drawn round Ti and Al, and the bonds of Na are left out.

## Framework F3

Framework F3 was taken from state S336. In its cell of 58 atoms, Cl and Br share sites, which gives 177232627 arrangements. With the shared sites taken as alike it has space group P1, and 1 symmetry operations map the cell on itself. 2083 distinct ones were relaxed. A lattice cluster expansion proposed most of them, by importance sampling, but every energy is the potential's own. In 6 the atoms left the framework as they relaxed.

At 900 K, kT = 0.07756 eV. For F3, the 10 largest terms g exp(−ΔE/kT), with ΔE in eV for the cell of 58 atoms above its lowest ordering, and g the number of arrangements that an ordering stands for:
5.364e+04 × exp(−0.2357/0.07756) = 2568
1.356e+05 × exp(−0.3085/0.07756) = 2539
9.575e+04 × exp(−0.2816/0.07756) = 2537
4.42e+04 × exp(−0.2233/0.07756) = 2483
7.629e+04 × exp(−0.2676/0.07756) = 2421
5.02e+04 × exp(−0.2355/0.07756) = 2410
7.267e+04 × exp(−0.2644/0.07756) = 2404
6.337e+04 × exp(−0.2545/0.07756) = 2381
3.223e+04 × exp(−0.2028/0.07756) = 2359
6.934e+04 × exp(−0.2627/0.07756) = 2344
The other 2073 orderings add 9.026e+05.
Z = 9.27e+05, so F = −kT ln Z = -1.0656 eV for the cell, or -18.37 meV/atom. The mean ΔE is 0.3024 eV, so S = ln Z + ⟨ΔE⟩/kT = 13.740 + 3.900 = 17.639 k for the cell, against ln 177232627 = 18.993 k for a random arrangement.

The lowest ordering of F3:
P1; a 9.330, b 13.282, c 15.477, α 69.8, β 75.2, γ 83.1
Na 0.642 0.648 0.985
Na 0.599 0.139 0.986
Ti 0.025 0.713 0.521
Ti 0.637 0.125 0.354
Ti 0.548 0.928 0.717
Ti 0.058 0.238 0.493
Ti 0.615 0.642 0.373
Ti 0.481 0.423 0.742
Al 0.989 0.752 0.883
Al 0.001 0.016 0.077
Al 0.393 0.370 0.108
Al 0.949 0.196 0.847
Al 0.028 0.532 0.113
Al 0.346 0.855 0.122
Br 0.569 0.227 0.454
Br 0.145 0.856 0.520
Br 0.800 0.948 0.675
Br 0.807 0.988 0.404
Br 0.435 0.085 0.735
Br 0.053 0.217 0.351
Br 0.731 0.438 0.726
Br 0.361 0.585 0.746
Cl 0.771 0.999 0.113
Cl 0.795 0.716 0.598
Cl 0.404 0.407 0.226
Cl 0.428 0.205 0.123
Cl 0.140 0.659 0.982
Cl 0.492 0.789 0.847
Cl 0.434 0.975 0.992
Cl 0.477 0.900 0.604
Cl 0.815 0.816 0.970
Cl 0.440 0.053 0.356
Cl 0.178 0.102 0.572
Cl 0.133 0.863 0.777
Cl 0.738 0.227 0.213
Cl 0.094 0.111 0.129
Cl 0.905 0.638 0.844
Cl 0.154 0.387 0.090
Cl 0.810 0.511 0.110
Cl 0.833 0.246 0.575
Cl 0.360 0.886 0.242
Cl 0.540 0.752 0.453
Cl 0.164 0.386 0.463
Cl 0.417 0.698 0.118
Cl 0.088 0.056 0.922
Cl 0.393 0.290 0.871
Cl 0.513 0.474 0.978
Cl 0.454 0.389 0.620
Cl 0.851 0.271 0.950
Cl 0.426 0.568 0.367
Cl 0.130 0.564 0.591
Cl 0.099 0.283 0.727
Cl 0.733 0.727 0.230
Cl 0.761 0.519 0.443
Cl 0.031 0.724 0.377
Cl 0.062 0.558 0.230
Cl 0.782 0.119 0.824
Cl 0.100 0.850 0.123
Na has 6 Cl at 2.65–3.04 Å; Ti has 4 Br/Cl at 2.16–2.32 Å; Al has 4 Cl at 2.06–2.29 Å.
Volume 29.98 Å³/atom. Energy +1.3 meV/atom.

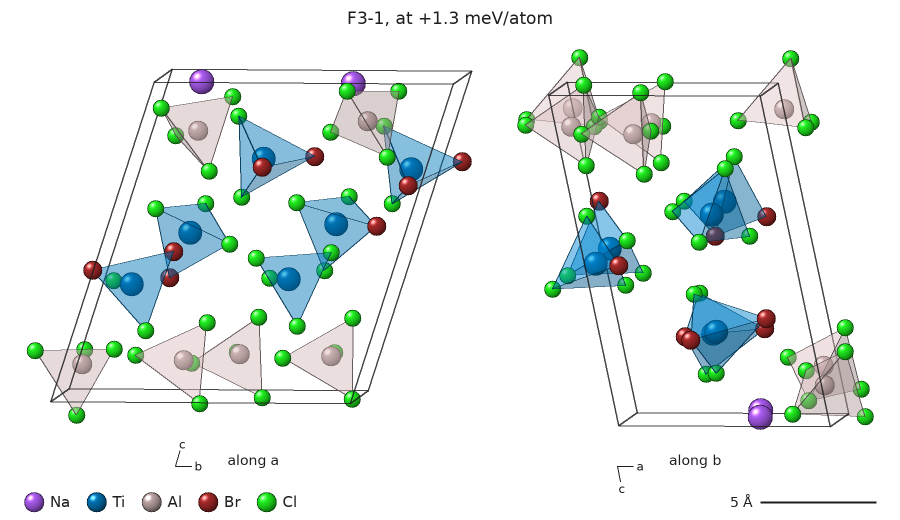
F3-1, at +1.3 meV/atom, seen along a (left) and along b (right), with its conventional cell outlined. Polyhedra are drawn round Ti and Al, and the bonds of Na are left out.

The special quasirandom structure of F3, relaxed:
P1; a 9.422, b 13.228, c 15.433, α 70.7, β 75.7, γ 83.2
Na 0.648 0.643 0.986
Na 0.597 0.132 0.990
Ti 0.027 0.724 0.514
Ti 0.643 0.117 0.361
Ti 0.561 0.927 0.715
Ti 0.054 0.247 0.493
Ti 0.606 0.647 0.369
Ti 0.482 0.413 0.749
Al 0.989 0.746 0.883
Al 0.999 0.013 0.078
Al 0.396 0.369 0.112
Al 0.939 0.201 0.853
Al 0.032 0.530 0.111
Al 0.344 0.852 0.117
Br 0.131 0.876 0.508
Br 0.203 0.115 0.571
Br 0.138 0.865 0.769
Br 0.045 0.215 0.355
Br 0.092 0.109 0.143
Br 0.091 0.305 0.729
Br 0.757 0.514 0.445
Br 0.355 0.571 0.754
Cl 0.772 0.994 0.112
Cl 0.804 0.712 0.599
Cl 0.403 0.408 0.229
Cl 0.589 0.201 0.465
Cl 0.436 0.204 0.127
Cl 0.141 0.654 0.980
Cl 0.508 0.785 0.840
Cl 0.431 0.972 0.990
Cl 0.491 0.903 0.601
Cl 0.818 0.811 0.970
Cl 0.794 0.949 0.677
Cl 0.445 0.053 0.358
Cl 0.735 0.227 0.225
Cl 0.802 0.986 0.397
Cl 0.449 0.071 0.741
Cl 0.903 0.631 0.844
Cl 0.160 0.384 0.091
Cl 0.818 0.505 0.107
Cl 0.835 0.241 0.581
Cl 0.360 0.882 0.238
Cl 0.538 0.760 0.447
Cl 0.141 0.403 0.458
Cl 0.414 0.696 0.111
Cl 0.086 0.064 0.923
Cl 0.398 0.279 0.876
Cl 0.511 0.472 0.982
Cl 0.461 0.376 0.626
Cl 0.835 0.268 0.961
Cl 0.712 0.433 0.737
Cl 0.416 0.574 0.364
Cl 0.155 0.585 0.579
Cl 0.727 0.724 0.226
Cl 0.025 0.729 0.373
Cl 0.063 0.561 0.227
Cl 0.782 0.119 0.827
Cl 0.102 0.848 0.115
Na has 6 Cl at 2.66–2.99 Å; Ti has 4 Br/Cl at 2.16–2.32 Å; Al has 4 Br/Cl at 2.06–2.30 Å.
Volume 30.30 Å³/atom. Energy +7.7 meV/atom.

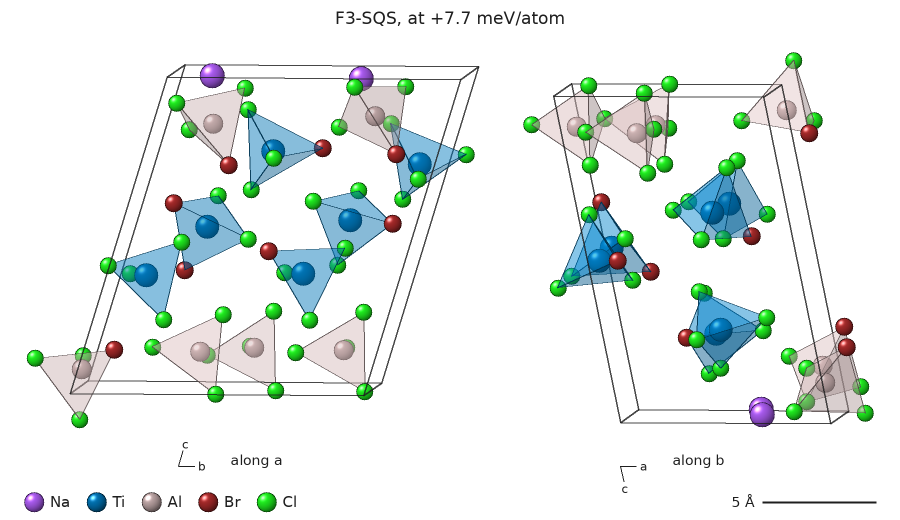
F3-SQS, at +7.7 meV/atom, seen along a (left) and along b (right), with its conventional cell outlined. Polyhedra are drawn round Ti and Al, and the bonds of Na are left out.

## Competing phases

166 phases of these elements were relaxed in the same potential. They are known or predicted structures, some with an element swapped. The lowest mixture of them with the composition NaTi3Al3Br4Cl18, by shares of the atoms, with formation energies in eV per atom:
0.2759 of AlCl3 (C2/m), -1.7221
0.3448 of TiCl4 (C2/c), -1.5913
0.1724 of TiBr4 (C2/c), -1.2563
The mixture's formation energy is -1.6288 and that of the lowest state of NaTi3Al3Br4Cl18 is -1.5988 eV per atom, so the crystal lies 30.0 meV/atom above the mixture at 0 K, without zero-point energy. A competing phase that the list lacks would raise that height.

Other phases, with the space group that each started in, its formation energy in eV per atom and its height in meV per atom above that mixture's plane, which isn't unique, as the mixture has fewer phases than elements:
TiCl3 (P-31c) -1.739, 0
TiCl4 (P2/c) -1.591, 0
TiCl3 (C2/m) -1.739, 0
TiCl3 (P3112) -1.738, +2
TiCl3 (C2/m) -1.737, +2
TiBr4 (Pa-3) -1.249, +8
TiBr4 (P21/c) -1.249, +8
TiCl4 (P21/c) -1.581, +11
TiCl4 (Pa-3) -1.579, +12
TiBrCl3 (Pmn21) -1.493, +14
TiBrCl2 (Amm2) -1.617, +18
Ti2Br3Cl3 (Pm) -1.561, +21
TiBr2Cl (Amm2) -1.506, +24
Ti2Br5Cl (Amm2) -1.452, +26
TiBr3 (P63/mcm) -1.398, +28
TiBr3 (P-1) -1.388, +38
TiBr3 (R-3) -1.386, +40
TiBr3 (P-31c) -1.386, +40
AlCl3 (P-1) -1.671, +52
AlCl3 (P21/c) -1.668, +55
Na2TiCl6 (P21/c) -1.798, +58
NaTi2Cl7 (P21/m) -1.761, +68
NaAlBr4 (Pnma) -1.528, +70
NaTiCl4 (C2/c) -1.818, +70
NaAlBr4 (P212121) -1.524, +74
Na3TiCl6 (P21/c) -1.924, +85
Ti3BrCl7 (P3m1) -1.672, +96
AlBr3 (C2/m) -1.303, +105
TiAl2Cl8 (C2/c) -1.689, +105
TiAl2Cl8 (P21/c) -1.688, +106
AlBr3 (P21/c) -1.290, +118
NaCl (Fm-3m) -2.053, +135
NaTi2Cl6 (P-31m) -1.783, +138
Na5BrCl4 (R-3m) -2.005, +141
Na6BrCl5 (C2/m) -2.011, +141
Na4BrCl3 (P2/c) -1.992, +144
Na3BrCl2 (P-3m1) -1.974, +144
NaBr (Fm-3m) -1.834, +145
Na2BrCl (R-3m) -1.936, +147
Na6Br5Cl (C2/m) -1.866, +147
Na4Br3Cl (P2/c) -1.883, +148
Na3BrCl2 (I4/mmm) -1.970, +148
Na3Br2Cl (Immm) -1.900, +149
Na5Br4Cl (I4/mmm) -1.871, +149
TiAl2Br8 (C2/c) -1.319, +170
TiAl2Br8 (Pnnm) -1.318, +172
Ti7Cl16 (Pnnm) -1.699, +202
NaCl (P63/mmc) -1.983, +204
AlCl4 (C2/m) -1.358, +220
AlBr4 (P-1) -1.007, +236
Na2TiCl4 (Pbam) -1.864, +238
Ti7Br16 (Pnnm) -1.363, +246
Na2Ti3Cl8 (R-3m) -1.754, +294
Na2Ti3Cl8 (R3m) -1.749, +299
NaBrCl (C2/m) -1.321, +331
Na2Ti3Br8 (R-3m) -1.454, +337
TiCl2 (Pnma) -1.643, +344
TiCl2 (R3m) -1.637, +349
Ti2BrCl3 (Pmn21) -1.559, +357
Na2Ti3Br8 (R3m) -1.432, +358
TiBrCl (Pmn21) -1.481, +365
TiCl2 (P-3m1) -1.621, +365
Ti2Br3Cl (Pmn21) -1.387, +390
TiBr2 (Pmn21) -1.314, +393
TiBr2 (P-3m1) -1.311, +396
Ti2Cl13 (P-1) -0.957, +437
NaBr3 (R-3m) -0.838, +442
NaBr3 (Pnma) -0.830, +449
TiBr2 (R-3) -1.232, +475
NaBrCl2 (R-3m) -0.978, +511
AlBrCl6 (P21) -0.783, +525
NaBr7 (P-1) -0.398, +532
NaBr11 (P1) -0.267, +546
Br2 (Cmce) 0.000, +580
Br7Cl (Cm) 0.001, +633
NaBrCl3 (P1) -0.757, +634
Br2 (Fddd) 0.056, +636
Na4Cl3 (R-3m) -1.705, +653
Br13Cl3 (Cm) 0.001, +660
Na4Br3 (R-3m) -1.512, +666
NaCl3 (Pnma) -0.908, +685
Br3Cl (P-1) 0.011, +696
Na2Br3Cl6 (R-3c) -0.617, +700
Br7Cl3 (Pm) -0.002, +704
NaCl3 (R-3m) -0.887, +707
Br2Cl (P-1) 0.037, +757
Ti2Cl3 (C2/m) -1.426, +758
Br3Cl2 (P1) 0.025, +772
Br13Cl7 (Pm) 0.047, +774
BrCl (Cmc21) -0.007, +782
Br5Cl3 (Pm) 0.046, +783
BrCl (P21/c) 0.000, +790
NaCl5 (Cm) -0.598, +797
Ti2Br3 (C2/m) -1.127, +805
Br2 (Immm) 0.234, +815
BrCl (Cmcm) 0.045, +835
NaBr2Cl6 (C2/c) -0.301, +870
BrCl2 (C2/m) 0.027, +886
BrCl3 (Cmc21) 0.016, +910
BrCl5 (P1) 0.024, +953
Cl2 (Cmce) 0.000, +999
BrCl4 (P1) 0.108, +1023
Cl2 (P42/ncm) 0.080, +1079
TiCl (R-3m) -1.282, +1197
Ti2BrCl (R3m) -1.114, +1261
TiBr (R-3m) -0.962, +1308
TiBr (C2/m) -0.962, +1308
Br2 (Pm-3m) 0.758, +1338
Na (I-43d) 0.000, +3376
Na (P63/mmc) 0.000, +3376
Na (Im-3m) 0.000, +3377
TiAl2 (I41/amd) -0.424, +3490
TiAl2 (Cmmm) -0.421, +3494
Ti2Al3 (P4/m) -0.414, +3505
Ti3Al5 (I4/mmm) -0.409, +3508
Ti3Al7 (C2/m) -0.403, +3510
Ti3Al5 (Pmmm) -0.403, +3514
Ti5Al11 (P4mm) -0.398, +3515
TiAl3 (I4/mmm) -0.394, +3515
TiAl3 (I4/mmm) -0.391, +3517
TiAl (P4/mmm) -0.397, +3529
Ti3Al5 (P4/mmm) -0.385, +3532
Ti2Al3 (Fdd2) -0.375, +3544
TiAl3 (Pm-3m) -0.361, +3548
Ti4Al5 (I4/mmm) -0.353, +3569
TiAl (Cmcm) -0.355, +3571
Ti6Al7 (R-3m) -0.351, +3572
Ti4Al3 (P6/mmm) -0.340, +3591
Ti5Al4 (P63/mcm) -0.327, +3603
Na2Al (C2221) 0.070, +3618
Ti2Al (P63/mmc) -0.307, +3630
Ti3Al2 (R-3m) -0.298, +3635
Ti5Al3 (Cmmm) -0.282, +3652
Ti5Al3 (I4/mcm) -0.264, +3670
Ti3Al (P63/mmc) -0.268, +3675
NaAl (P63/mmc) 0.052, +3686
Ti5Al2 (C2/m) -0.241, +3699
Ti8Al3 (C2/m) -0.239, +3702
Ti3Al (I4/mmm) -0.236, +3708
Ti3Al (Pm-3m) -0.234, +3709
TiAl7 (Fm-3m) -0.139, +3761
NaAl2 (Fd-3m) 0.050, +3770
Ti5Al (P-62m) -0.147, +3802
NaAl4 (I4/mmm) 0.020, +3808
TiAl12 (Im-3) -0.070, +3827
Ti8Al (I4/mmm) -0.071, +3881
Al (Fm-3m) 0.000, +3892
Al (P63/mmc) 0.014, +3906
Al (P63/mmc) 0.035, +3926
Ti (P63/mmc) 0.000, +3960
Ti (P6/mmm) 0.010, +3970
Al (Im-3m) 0.105, +3996
Ti (Fm-3m) 0.069, +4029

## The polymorphs against temperature

A polymorph is one ordered structure, or one framework with all its orderings, and states of nearly the same structure count as one. Its free energy is its static energy, with the free energy of its own orderings if it has any, plus harmonic vibrations, which for a framework are interpolated between those of up to three orderings. The symmetry copies of a framework's lowest ordering don't count as entropy in it, though some may remain where its symmetry wasn't found. Polymorphs don't mix: at each temperature the crystal takes the one of lowest free energy. The harmonic estimate flatters floppy frameworks, above all when hot, and knows nothing of melting. Orderings are worked out for only a few frameworks at most, so any other polymorph has no entropy of mixing, and its free energy is an upper bound.

The polymorphs in order of free energy at 300 K, with the space group (at a tolerance of its own, so it can differ from the other tables') and the volume in Å³/atom of the lowest state, and the energy in meV per atom above the products: static, and then the free energy at 100, 300, 600 and 900 K:
F1, P1, 29.89: +30.1; +23.3, +10.8, +52.2, +112.4 (orderings of one framework)
F3, P1, 29.98: +31.4; +24.7, +11.6, +51.6, +110.3 (orderings of one framework)
F2, P1, 29.84: +30.2; +23.9, +12.1, +54.4, +115.1 (orderings of one framework)
S370, P1, 29.90: +32.1; +25.9, +16.1, +63.0, +129.5
S424, P1, 29.83: +32.2; +26.1, +16.3, +63.0, +129.1 (its lowest state is S376)
S434, P1, 30.16: +32.4; +26.2, +16.6, +63.5, +130.2
S532, P1, 29.81: +31.7; +25.9, +16.9, +64.0, +130.7 (its lowest state is S339; vibrations borrowed from the most alike state)
S387, P1, 30.00: +32.2; +26.4, +17.4, +65.5, +133.2 (its lowest state is S386)
S338, P1, 30.16: +31.7; +26.1, +17.5, +66.0, +134.0
S348, P1, 29.11: +31.9; +27.3, +20.8, +72.7, +144.1

Would NaTi3Al3Br4Cl18 split into other compounds? At each temperature in K, its lowest polymorph, that polymorph's free energy in meV per atom above the products', so that it splits where this is positive, and the reaction:
900: F3, +110.3; NaTi3Al3Br4Cl18 → NaBr + 3 AlCl3 (gas) + 3 TiBrCl3 (gas)

The products are the lowest mixture of the competing phases at each temperature, as ordered harmonic solids or ideal gases at 1 bar. There are no liquids, so a temperature at which a gas appears is rough. They form no solid solutions, which flatters a hot crystal. Nothing here says how fast it would split. Among the products at 0 K, TiCl4 and TiBr4 came from a known structure with an element swapped. TiCl4 and TiBr4 had over 1% of imaginary modes in a small supercell, which were counted as real, so the products' free energy is rough.

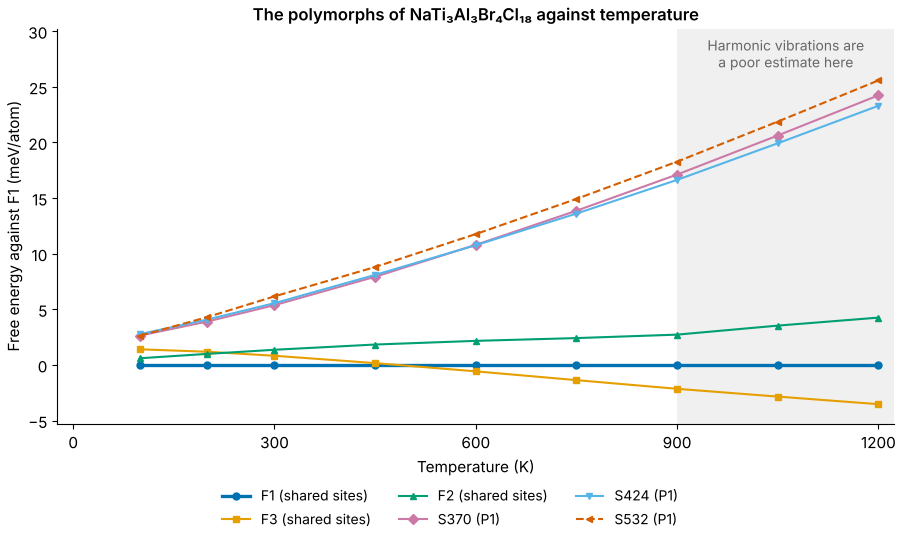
The free energies of the 6 polymorphs that come nearest to the lowest at some temperature up to 900 K, each with harmonic vibrations and any orderings of its own. The lowest is F1 from 100 to 450 K and F3 from 600 to 900 K. The next is F3 at 300 K, 0.8 meV/atom higher, and F1 at 900 K, 2.2 meV/atom higher. Dashed lines are rough: S532 has a like state's vibrations.

